# Inelastic neutron scattering: Na5SbO, polymorph S1

The nominal charges in Na5SbO are Na +1, Sb -3 and O -2.

The phonons here are calculated in the learned interatomic potential that was used for the structure search.

A neutron that creates a phonon loses that phonon's energy, so the scattering at each momentum transfer Q maps the spectrum. For one mode of angular frequency ω and eigenvector e, the strength is |Σ b·exp(−Q·U·Q/2)·(Q·e)/√m|²·(n + 1)·ħ/(2ω). Σ runs over the primitive cell's N atoms, b is the natural element's coherent scattering length in pymatgen's table, U the atom's mean square displacement, m its mass and n the mode's occupation. The dynamical matrix is taken at Q with the atoms' positions in its phases, so e already holds the phase factor through which the atoms interfere. S(Q, E) is the sum of the strengths in an energy bin, averaged over the directions of Q, and divided by N and by the bin's width. Modes under 0.1 THz are left out.

## Polymorph S1

The phonons are the learned potential's, from a supercell of 252 atoms. In each of 40 shells of Q, 0.25 1/Å thick, 100 vectors were drawn at random. The table gives S(Q, E) in thousandths of fm² per meV and atom, averaged over ranges of Q in 1/Å. Empty rows are skipped. Below the optical modes the scattering comes from few of the vectors, and is the least sure. Warming fills the low modes, but its thermal factor also weakens every one-phonon line, so the warm spectrum can lie under the cold one at high energies.

| Energy (meV) | 20 K, Q 0 to 2 | 20 K, Q 2 to 4 | 20 K, Q 4 to 6 | 20 K, Q 6 to 8 | 20 K, Q 8 to 10 | 300 K, Q 2 to 10 |
| --- | --- | --- | --- | --- | --- | --- |
| 0.0 to 1.3 | 0.1 | 4.9 | 1.3 | 0.9 | 29.3 | 52.5 |
| 1.3 to 2.5 | 0.4 | 8.3 | 5.8 | 24.2 | 41.1 | 94.5 |
| 2.5 to 3.8 | 0.3 | 10.3 | 11.7 | 22.2 | 40.6 | 80.4 |
| 3.8 to 5.1 | 0.7 | 12.1 | 29.4 | 52.6 | 78.2 | 121.9 |
| 5.1 to 6.3 | 1.3 | 26.7 | 57.1 | 92.9 | 135.5 | 175.1 |
| 6.3 to 7.6 | 2.0 | 28.5 | 74.3 | 125.6 | 175.1 | 190.4 |
| 7.6 to 8.9 | 2.4 | 31.6 | 82.7 | 152.5 | 213.7 | 203.9 |
| 8.9 to 10.1 | 3.6 | 42.9 | 107.6 | 185.7 | 261.0 | 221.3 |
| 10.1 to 11.4 | 3.4 | 31.3 | 79.1 | 141.5 | 211.3 | 158.5 |
| 11.4 to 12.6 | 2.3 | 25.2 | 65.8 | 109.4 | 162.5 | 108.4 |
| 12.6 to 13.9 | 2.6 | 28.2 | 69.8 | 118.9 | 170.7 | 112.7 |
| 13.9 to 15.2 | 3.3 | 34.7 | 86.0 | 140.3 | 207.8 | 125.6 |
| 15.2 to 16.4 | 2.9 | 25.6 | 64.1 | 104.9 | 150.2 | 88.9 |
| 16.4 to 17.7 | 2.4 | 24.3 | 57.4 | 96.5 | 130.6 | 73.0 |
| 17.7 to 19.0 | 2.0 | 17.7 | 46.7 | 75.9 | 104.8 | 54.7 |
| 19.0 to 20.2 | 2.1 | 16.5 | 39.5 | 69.3 | 102.2 | 47.4 |
| 20.2 to 21.5 | 2.0 | 14.0 | 33.7 | 56.3 | 82.0 | 37.4 |
| 21.5 to 22.8 | 1.9 | 11.1 | 27.8 | 45.5 | 66.8 | 30.5 |
| 22.8 to 24.0 | 1.5 | 9.3 | 19.5 | 35.9 | 55.9 | 23.8 |
| 24.0 to 25.3 | 2.1 | 15.3 | 36.7 | 61.9 | 93.6 | 39.5 |
| 25.3 to 26.6 | 2.8 | 18.1 | 42.8 | 74.7 | 105.0 | 44.6 |
| 26.6 to 27.8 | 3.0 | 17.3 | 36.0 | 65.7 | 98.3 | 39.3 |
| 27.8 to 29.1 | 2.9 | 17.9 | 38.3 | 66.0 | 98.1 | 40.3 |
| 29.1 to 30.4 | 0.8 | 7.5 | 15.9 | 25.8 | 39.9 | 17.2 |
| 30.4 to 31.6 | 1.3 | 7.9 | 19.0 | 31.8 | 45.5 | 20.2 |
| 31.6 to 32.9 | 1.4 | 7.9 | 15.2 | 29.9 | 40.5 | 17.5 |
| 32.9 to 34.2 | 0.7 | 3.7 | 8.6 | 13.8 | 18.2 | 8.3 |
| 34.2 to 35.4 | 0.2 | 0.8 | 2.5 | 3.3 | 5.4 | 2.2 |
| 35.4 to 36.7 | 1.1 | 6.4 | 20.4 | 32.7 | 45.1 | 21.7 |
| 36.7 to 37.9 | 2.3 | 12.1 | 33.0 | 60.3 | 84.1 | 38.8 |
| 37.9 to 39.2 | 1.7 | 11.0 | 26.7 | 47.0 | 61.2 | 30.0 |
| 39.2 to 40.5 | 0.0 | 0.1 | 0.1 | 0.8 | 1.2 | 0.4 |
| 41.7 to 43.0 | 3.6 | 14.2 | 41.5 | 72.5 | 97.0 | 45.2 |
| 43.0 to 44.3 | 1.6 | 8.2 | 21.1 | 41.9 | 55.5 | 25.2 |
| 44.3 to 45.5 | 3.6 | 16.8 | 50.3 | 87.9 | 121.9 | 53.6 |
| 45.5 to 46.8 | 1.5 | 8.6 | 23.6 | 42.6 | 54.8 | 25.0 |
| 46.8 to 48.1 | 0.8 | 3.6 | 10.9 | 19.8 | 29.3 | 12.0 |
| 48.1 to 49.3 | 0.1 | 0.3 | 1.8 | 2.2 | 3.8 | 1.5 |

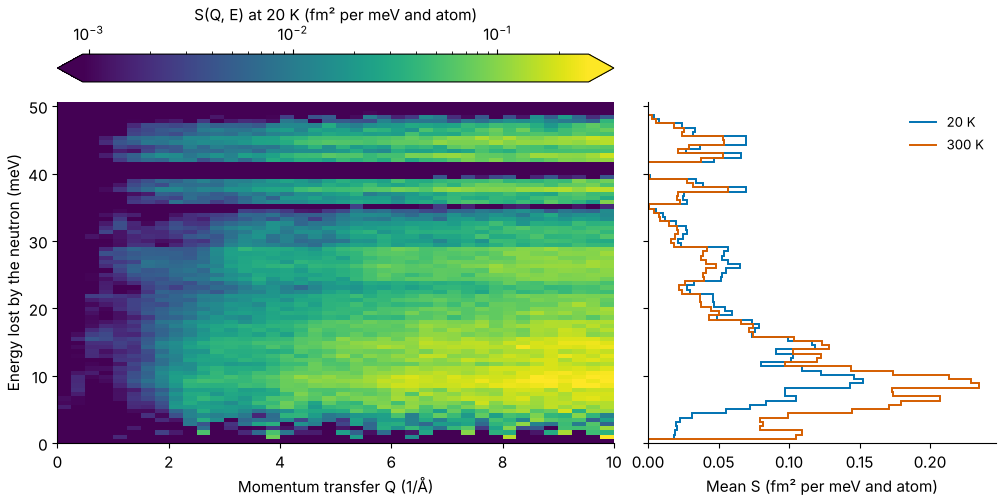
The coherent one-phonon scattering by a powder of S1 at 20 K (left, on a logarithmic scale), and its mean over Q from 2 to 10 1/Å at two temperatures (right). The speckle comes from sampling 100 vectors in each shell of Q.

These are the peaks of the mean spectrum at 20 K. A peak is a bin, 0.63 meV wide, that stands over three combined standard errors above the dip between it and any higher one. The search starts after the first bin that lies wholly above 0.1 THz, and at most the ten highest are listed.

| Energy (meV) | THz | S (fm² per meV and atom) | Standard error of S over ten batches of directions |
| --- | --- | --- | --- |
| 9.2 | 2.22 | 0.1525 | ±0.0024 |
| 14.2 | 3.44 | 0.1184 | ±0.0026 |
| 19.3 | 4.66 | 0.0595 | ±0.0015 |
| 26.2 | 6.35 | 0.0650 | ±0.0015 |
| 31.3 | 7.57 | 0.0273 | ±0.0008 |
| 37.6 | 9.10 | 0.0696 | ±0.0014 |
| 42.7 | 10.32 | 0.0659 | ±0.0020 |
| 45.2 | 10.93 | 0.0693 | ±0.0016 |

## Limits

As a test, six supercells were drawn from the harmonic phonons' own distribution of displacements, with zero-point motion. This is the rms force that the harmonic constants miss in them, as a share of the whole, at the first of 100, 300 and 600 K where it passes 40%. A large share need not shift an element's mean frequency much.

| T (K) | All atoms of S1 | O | Na | Sb |
| --- | --- | --- | --- | --- |
| 600 | 47% | 51% | 46% | 42% |

The bars cover the sampling alone. Incoherent scattering, absorption, scattering by several phonons and the modes' widths are left out, as is which Q and E an instrument can reach. In S1 47% of the rms force at 600 K isn't harmonic, so its values at that temperature and above are rough. No separate long-range electric term is added to the phonons, so the splitting of longitudinal from transverse optical modes is missing at Γ and rough near it.
